# Local structure and the atoms' vibrations: Zn3Ga8Co, polymorph F2 (part 1 of 2)

Zn3Ga8Co is treated as an alloy, with no charges.

The phonons here are calculated in the learned interatomic potential that was used for the structure search.

Total scattering and X-ray absorption fine structure see distances between atoms, blurred by vibration. Neighbours tend to move together, so the blur is less than their separate motions would give. For two atoms joined by the unit vector d, the mean square relative displacement is σ² = d·U₁·d + d·U₂·d − 2⟨(d·u₁)(d·u₂)⟩, where U is an atom's own mean square displacement and the last term is summed over all the phonons with their phases.

Polymorph F2 is an ensemble of orderings. This covers ordering F2-183 (P1, 48 atoms) and ordering F2-567 (P1, 48 atoms), which stand for 85% and 12% of its weight at 300 K, each for itself and for any uncalculated orderings that are assigned to it.

## Ordering F2-183

The phonons are the learned potential's, from a supercell of 2544 atoms and a mesh of 10×6×6 wave vectors. Distances are those of its static structure, with no thermal expansion.

### Near contacts

Each row is a set of contacts that symmetry makes equal, in the first shell of its two elements. Two elements are listed if their shortest distance is within 1.25 times the larger of their nearest-neighbour distances. A shell ends at the widest gap in their distances that begins within 1.35 times the shortest. σ² is in Å². The last column is the share of the two atoms' separate motion at 300 K that their moving together removes.

| Pair | Length (Å) | In the primitive cell | σ² at 20 K | σ² at 100 K | σ² at 200 K | σ² at 300 K | σ² at 450 K | σ² at 600 K | Correlation |
| --- | --- | --- | --- | --- | --- | --- | --- | --- | --- |
| Zn–Co | 2.488 | 1 | 0.0025 | 0.0031 | 0.0046 | 0.0063 | 0.0091 | 0.0120 | 53% |
| Zn–Co | 2.495 | 1 | 0.0026 | 0.0033 | 0.0050 | 0.0070 | 0.0102 | 0.0134 | 52% |
| Zn–Co | 2.509 | 1 | 0.0026 | 0.0031 | 0.0047 | 0.0065 | 0.0094 | 0.0124 | 50% |
| Zn–Co | 2.543 | 1 | 0.0029 | 0.0037 | 0.0057 | 0.0080 | 0.0117 | 0.0155 | 46% |
| Zn–Co | 2.546 | 1 | 0.0029 | 0.0036 | 0.0056 | 0.0080 | 0.0116 | 0.0153 | 48% |
| Zn–Co | 2.554 | 1 | 0.0028 | 0.0035 | 0.0055 | 0.0077 | 0.0112 | 0.0147 | 45% |
| Zn–Co | 2.570 | 1 | 0.0030 | 0.0038 | 0.0060 | 0.0085 | 0.0123 | 0.0163 | 44% |
| Zn–Co | 2.604 | 1 | 0.0032 | 0.0044 | 0.0071 | 0.0101 | 0.0148 | 0.0195 | 38% |
| Ga–Co | 2.335 | 1 | 0.0020 | 0.0022 | 0.0029 | 0.0039 | 0.0055 | 0.0072 | 65% |
| Ga–Co | 2.344 | 1 | 0.0020 | 0.0022 | 0.0030 | 0.0040 | 0.0056 | 0.0073 | 64% |
| Ga–Co | 2.345 | 1 | 0.0020 | 0.0023 | 0.0030 | 0.0041 | 0.0058 | 0.0075 | 65% |
| Ga–Co | 2.359 | 1 | 0.0021 | 0.0023 | 0.0032 | 0.0043 | 0.0061 | 0.0080 | 63% |
| Ga–Co | 2.368 | 1 | 0.0021 | 0.0024 | 0.0033 | 0.0044 | 0.0063 | 0.0082 | 63% |
| Ga–Co | 2.382 | 1 | 0.0022 | 0.0025 | 0.0034 | 0.0046 | 0.0066 | 0.0086 | 60% |
| Ga–Co | 2.386 | 1 | 0.0022 | 0.0025 | 0.0035 | 0.0048 | 0.0068 | 0.0089 | 60% |
| Ga–Co | 2.401 | 1 | 0.0023 | 0.0026 | 0.0037 | 0.0050 | 0.0072 | 0.0094 | 58% |
| Ga–Co | 2.424 | 1 | 0.0025 | 0.0030 | 0.0044 | 0.0061 | 0.0088 | 0.0115 | 56% |
| Ga–Co | 2.443 | 1 | 0.0025 | 0.0031 | 0.0046 | 0.0064 | 0.0093 | 0.0122 | 53% |
| Ga–Co | 2.445 | 1 | 0.0026 | 0.0031 | 0.0047 | 0.0066 | 0.0096 | 0.0126 | 54% |
| Ga–Co | 2.447 | 1 | 0.0026 | 0.0031 | 0.0047 | 0.0065 | 0.0095 | 0.0125 | 53% |
| Ga–Co | 2.458 | 1 | 0.0025 | 0.0031 | 0.0046 | 0.0064 | 0.0093 | 0.0123 | 53% |
| Ga–Co | 2.465 | 1 | 0.0026 | 0.0031 | 0.0046 | 0.0064 | 0.0093 | 0.0122 | 53% |
| Ga–Co | 2.465 | 1 | 0.0026 | 0.0031 | 0.0047 | 0.0065 | 0.0095 | 0.0125 | 53% |
| Ga–Co | 2.474 | 1 | 0.0026 | 0.0033 | 0.0051 | 0.0071 | 0.0103 | 0.0136 | 53% |
| Ga–Co | 2.478 | 1 | 0.0026 | 0.0032 | 0.0048 | 0.0067 | 0.0098 | 0.0128 | 51% |
| Ga–Co | 2.480 | 1 | 0.0026 | 0.0032 | 0.0049 | 0.0069 | 0.0100 | 0.0132 | 50% |
| Ga–Co | 2.483 | 1 | 0.0026 | 0.0032 | 0.0049 | 0.0069 | 0.0099 | 0.0131 | 50% |
| Ga–Co | 2.484 | 1 | 0.0026 | 0.0032 | 0.0049 | 0.0068 | 0.0099 | 0.0131 | 51% |
| Ga–Co | 2.484 | 1 | 0.0027 | 0.0033 | 0.0050 | 0.0071 | 0.0102 | 0.0135 | 50% |
| Ga–Co | 2.487 | 1 | 0.0026 | 0.0033 | 0.0050 | 0.0070 | 0.0101 | 0.0133 | 52% |
| Ga–Co | 2.506 | 1 | 0.0027 | 0.0035 | 0.0055 | 0.0077 | 0.0112 | 0.0147 | 47% |
| Ga–Co | 2.509 | 1 | 0.0028 | 0.0036 | 0.0057 | 0.0080 | 0.0117 | 0.0155 | 46% |
| Ga–Co | 2.513 | 1 | 0.0028 | 0.0036 | 0.0057 | 0.0080 | 0.0117 | 0.0154 | 46% |
| Ga–Co | 2.527 | 1 | 0.0029 | 0.0037 | 0.0058 | 0.0083 | 0.0121 | 0.0159 | 45% |
| Ga–Co | 2.544 | 1 | 0.0030 | 0.0039 | 0.0062 | 0.0088 | 0.0129 | 0.0170 | 42% |
| Ga–Co | 2.546 | 1 | 0.0030 | 0.0041 | 0.0065 | 0.0092 | 0.0135 | 0.0179 | 40% |
| Zn–Zn | 2.588 | 1 | 0.0034 | 0.0049 | 0.0082 | 0.0118 | 0.0173 | 0.0230 | 66% |
| Zn–Zn | 2.641 | 1 | 0.0038 | 0.0059 | 0.0102 | 0.0148 | 0.0218 | 0.0290 | 63% |
| Zn–Zn | 2.675 | 1 | 0.0039 | 0.0063 | 0.0110 | 0.0159 | 0.0236 | 0.0313 | 57% |
| Zn–Zn | 2.683 | 1 | 0.0044 | 0.0076 | 0.0136 | 0.0198 | 0.0294 | 0.0390 | 72% |
| Zn–Zn | 2.701 | 1 | 0.0041 | 0.0065 | 0.0114 | 0.0166 | 0.0245 | 0.0325 | 60% |
| Zn–Zn | 2.767 | 1 | 0.0043 | 0.0070 | 0.0123 | 0.0179 | 0.0265 | 0.0352 | 45% |
| Zn–Zn | 2.781 | 1 | 0.0047 | 0.0083 | 0.0150 | 0.0220 | 0.0326 | 0.0433 | 52% |
| Zn–Zn | 2.846 | 1 | 0.0058 | 0.0121 | 0.0224 | 0.0331 | 0.0493 | 0.0656 | 23% |
| Zn–Zn | 2.868 | 1 | 0.0066 | 0.0156 | 0.0294 | 0.0436 | 0.0650 | 0.0866 | 39% |
| Zn–Zn | 2.924 | 1 | 0.0053 | 0.0103 | 0.0188 | 0.0277 | 0.0412 | 0.0547 | 27% |
| Zn–Ga | 2.483 | 1 | 0.0025 | 0.0031 | 0.0047 | 0.0066 | 0.0095 | 0.0125 | 70% |
| Zn–Ga | 2.486 | 1 | 0.0025 | 0.0031 | 0.0047 | 0.0065 | 0.0095 | 0.0125 | 69% |
| Zn–Ga | 2.500 | 1 | 0.0026 | 0.0033 | 0.0050 | 0.0070 | 0.0102 | 0.0135 | 68% |
| Zn–Ga | 2.534 | 1 | 0.0028 | 0.0035 | 0.0055 | 0.0078 | 0.0113 | 0.0150 | 75% |
| Zn–Ga | 2.535 | 1 | 0.0028 | 0.0036 | 0.0057 | 0.0081 | 0.0118 | 0.0155 | 68% |
| Zn–Ga | 2.543 | 1 | 0.0028 | 0.0036 | 0.0057 | 0.0081 | 0.0119 | 0.0157 | 75% |
| Zn–Ga | 2.556 | 1 | 0.0030 | 0.0040 | 0.0064 | 0.0091 | 0.0134 | 0.0177 | 75% |
| Zn–Ga | 2.564 | 1 | 0.0032 | 0.0044 | 0.0072 | 0.0103 | 0.0152 | 0.0201 | 77% |
| Zn–Ga | 2.570 | 1 | 0.0028 | 0.0037 | 0.0059 | 0.0083 | 0.0122 | 0.0160 | 72% |
| Zn–Ga | 2.571 | 1 | 0.0032 | 0.0045 | 0.0073 | 0.0105 | 0.0154 | 0.0204 | 77% |
| Zn–Ga | 2.573 | 1 | 0.0032 | 0.0044 | 0.0072 | 0.0103 | 0.0152 | 0.0201 | 74% |
| Zn–Ga | 2.578 | 1 | 0.0031 | 0.0044 | 0.0071 | 0.0102 | 0.0150 | 0.0199 | 78% |
| Zn–Ga | 2.580 | 1 | 0.0030 | 0.0041 | 0.0066 | 0.0095 | 0.0139 | 0.0184 | 61% |
| Zn–Ga | 2.580 | 1 | 0.0030 | 0.0038 | 0.0061 | 0.0087 | 0.0127 | 0.0168 | 70% |
| Zn–Ga | 2.588 | 1 | 0.0033 | 0.0046 | 0.0076 | 0.0109 | 0.0161 | 0.0213 | 70% |
| Zn–Ga | 2.596 | 1 | 0.0031 | 0.0041 | 0.0067 | 0.0095 | 0.0140 | 0.0185 | 71% |
| Zn–Ga | 2.600 | 1 | 0.0034 | 0.0049 | 0.0083 | 0.0119 | 0.0175 | 0.0232 | 79% |
| Zn–Ga | 2.608 | 1 | 0.0032 | 0.0045 | 0.0075 | 0.0107 | 0.0158 | 0.0209 | 59% |
| Zn–Ga | 2.608 | 1 | 0.0031 | 0.0041 | 0.0066 | 0.0095 | 0.0139 | 0.0184 | 68% |
| Zn–Ga | 2.610 | 1 | 0.0033 | 0.0048 | 0.0079 | 0.0114 | 0.0168 | 0.0222 | 65% |
| Zn–Ga | 2.610 | 1 | 0.0036 | 0.0057 | 0.0098 | 0.0142 | 0.0210 | 0.0279 | 84% |
| Zn–Ga | 2.612 | 1 | 0.0030 | 0.0041 | 0.0067 | 0.0096 | 0.0141 | 0.0186 | 69% |
| Zn–Ga | 2.613 | 1 | 0.0033 | 0.0049 | 0.0082 | 0.0118 | 0.0173 | 0.0230 | 72% |
| Zn–Ga | 2.616 | 1 | 0.0032 | 0.0043 | 0.0071 | 0.0101 | 0.0148 | 0.0196 | 66% |
| Zn–Ga | 2.618 | 1 | 0.0031 | 0.0043 | 0.0070 | 0.0101 | 0.0148 | 0.0196 | 71% |
| Zn–Ga | 2.620 | 1 | 0.0036 | 0.0054 | 0.0091 | 0.0132 | 0.0194 | 0.0257 | 74% |
| Zn–Ga | 2.622 | 1 | 0.0034 | 0.0048 | 0.0080 | 0.0115 | 0.0170 | 0.0225 | 71% |
| Zn–Ga | 2.627 | 1 | 0.0036 | 0.0057 | 0.0099 | 0.0143 | 0.0211 | 0.0280 | 67% |
| Zn–Ga | 2.640 | 1 | 0.0034 | 0.0051 | 0.0086 | 0.0125 | 0.0184 | 0.0244 | 65% |
| Zn–Ga | 2.647 | 1 | 0.0038 | 0.0059 | 0.0101 | 0.0147 | 0.0217 | 0.0288 | 75% |
| Zn–Ga | 2.657 | 1 | 0.0036 | 0.0056 | 0.0097 | 0.0140 | 0.0207 | 0.0275 | 57% |
| Zn–Ga | 2.661 | 1 | 0.0038 | 0.0059 | 0.0102 | 0.0149 | 0.0220 | 0.0292 | 78% |
| Zn–Ga | 2.664 | 1 | 0.0037 | 0.0057 | 0.0097 | 0.0141 | 0.0208 | 0.0276 | 61% |
| Zn–Ga | 2.671 | 1 | 0.0039 | 0.0062 | 0.0108 | 0.0158 | 0.0233 | 0.0309 | 56% |
| Zn–Ga | 2.677 | 1 | 0.0038 | 0.0063 | 0.0111 | 0.0161 | 0.0239 | 0.0317 | 57% |
| Zn–Ga | 2.682 | 1 | 0.0036 | 0.0056 | 0.0095 | 0.0138 | 0.0203 | 0.0269 | 64% |
| Zn–Ga | 2.688 | 1 | 0.0039 | 0.0068 | 0.0119 | 0.0174 | 0.0258 | 0.0342 | 46% |
| Zn–Ga | 2.693 | 1 | 0.0037 | 0.0056 | 0.0095 | 0.0138 | 0.0204 | 0.0271 | 53% |
| Zn–Ga | 2.717 | 1 | 0.0039 | 0.0066 | 0.0116 | 0.0169 | 0.0250 | 0.0332 | 50% |
| Zn–Ga | 2.721 | 1 | 0.0039 | 0.0062 | 0.0107 | 0.0155 | 0.0230 | 0.0304 | 51% |
| Zn–Ga | 2.722 | 1 | 0.0043 | 0.0072 | 0.0127 | 0.0185 | 0.0275 | 0.0365 | 67% |
| Zn–Ga | 2.724 | 1 | 0.0037 | 0.0057 | 0.0098 | 0.0141 | 0.0209 | 0.0277 | 59% |
| Zn–Ga | 2.728 | 1 | 0.0037 | 0.0057 | 0.0098 | 0.0143 | 0.0211 | 0.0279 | 58% |
| Zn–Ga | 2.732 | 1 | 0.0044 | 0.0074 | 0.0132 | 0.0193 | 0.0286 | 0.0380 | 69% |
| Zn–Ga | 2.737 | 1 | 0.0041 | 0.0068 | 0.0119 | 0.0174 | 0.0257 | 0.0342 | 53% |
| Zn–Ga | 2.738 | 1 | 0.0039 | 0.0063 | 0.0110 | 0.0161 | 0.0238 | 0.0315 | 56% |
| Zn–Ga | 2.744 | 1 | 0.0045 | 0.0080 | 0.0143 | 0.0210 | 0.0311 | 0.0414 | 45% |
| Zn–Ga | 2.753 | 1 | 0.0045 | 0.0079 | 0.0142 | 0.0208 | 0.0308 | 0.0409 | 48% |
| Zn–Ga | 2.755 | 1 | 0.0041 | 0.0067 | 0.0118 | 0.0173 | 0.0256 | 0.0339 | 45% |
| Zn–Ga | 2.758 | 1 | 0.0039 | 0.0060 | 0.0104 | 0.0152 | 0.0224 | 0.0298 | 57% |
| Zn–Ga | 2.759 | 1 | 0.0043 | 0.0077 | 0.0138 | 0.0203 | 0.0301 | 0.0400 | 46% |
| Zn–Ga | 2.765 | 1 | 0.0042 | 0.0069 | 0.0121 | 0.0176 | 0.0261 | 0.0347 | 43% |
| Zn–Ga | 2.770 | 1 | 0.0043 | 0.0073 | 0.0129 | 0.0188 | 0.0279 | 0.0370 | 47% |
| Zn–Ga | 2.778 | 1 | 0.0044 | 0.0078 | 0.0140 | 0.0205 | 0.0305 | 0.0405 | 41% |
| Zn–Ga | 2.779 | 1 | 0.0041 | 0.0066 | 0.0115 | 0.0167 | 0.0247 | 0.0328 | 50% |
| Zn–Ga | 2.789 | 1 | 0.0040 | 0.0066 | 0.0116 | 0.0169 | 0.0250 | 0.0332 | 50% |
| Zn–Ga | 2.800 | 1 | 0.0046 | 0.0088 | 0.0160 | 0.0234 | 0.0348 | 0.0463 | 26% |
| Zn–Ga | 2.800 | 1 | 0.0042 | 0.0069 | 0.0122 | 0.0178 | 0.0263 | 0.0350 | 55% |
| Zn–Ga | 2.805 | 1 | 0.0050 | 0.0099 | 0.0181 | 0.0266 | 0.0396 | 0.0527 | 36% |
| Zn–Ga | 2.809 | 1 | 0.0042 | 0.0073 | 0.0129 | 0.0188 | 0.0279 | 0.0370 | 48% |
| Zn–Ga | 2.815 | 1 | 0.0048 | 0.0089 | 0.0161 | 0.0237 | 0.0353 | 0.0469 | 25% |
| Zn–Ga | 2.816 | 1 | 0.0048 | 0.0096 | 0.0176 | 0.0259 | 0.0384 | 0.0511 | 21% |
| Zn–Ga | 2.822 | 1 | 0.0065 | 0.0164 | 0.0310 | 0.0461 | 0.0688 | 0.0916 | 43% |
| Zn–Ga | 2.848 | 1 | 0.0055 | 0.0113 | 0.0208 | 0.0308 | 0.0458 | 0.0610 | 31% |
| Zn–Ga | 2.852 | 1 | 0.0054 | 0.0116 | 0.0215 | 0.0317 | 0.0473 | 0.0629 | 26% |
| Zn–Ga | 2.861 | 1 | 0.0044 | 0.0081 | 0.0145 | 0.0213 | 0.0317 | 0.0421 | 42% |
| Zn–Ga | 2.862 | 1 | 0.0047 | 0.0086 | 0.0155 | 0.0228 | 0.0339 | 0.0450 | 42% |
| Zn–Ga | 2.919 | 1 | 0.0054 | 0.0113 | 0.0209 | 0.0309 | 0.0460 | 0.0612 | 12% |
| Zn–Ga | 2.925 | 1 | 0.0048 | 0.0088 | 0.0159 | 0.0233 | 0.0346 | 0.0460 | 37% |
| Zn–Ga | 2.925 | 1 | 0.0058 | 0.0128 | 0.0240 | 0.0354 | 0.0528 | 0.0703 | 9% |
| Zn–Ga | 2.950 | 1 | 0.0068 | 0.0164 | 0.0312 | 0.0463 | 0.0691 | 0.0920 | 13% |
| Zn–Ga | 2.957 | 1 | 0.0051 | 0.0102 | 0.0187 | 0.0275 | 0.0410 | 0.0545 | 35% |
| Zn–Ga | 2.984 | 1 | 0.0049 | 0.0093 | 0.0170 | 0.0249 | 0.0371 | 0.0493 | 27% |
| Zn–Ga | 2.985 | 1 | 0.0049 | 0.0097 | 0.0177 | 0.0260 | 0.0387 | 0.0515 | 34% |
| Zn–Ga | 3.040 | 1 | 0.0076 | 0.0200 | 0.0383 | 0.0570 | 0.0852 | 0.1134 | −2% |
| Zn–Ga | 3.072 | 1 | 0.0052 | 0.0105 | 0.0194 | 0.0286 | 0.0426 | 0.0566 | 25% |
| Zn–Ga | 3.098 | 1 | 0.0082 | 0.0231 | 0.0445 | 0.0663 | 0.0991 | 0.1320 | −4% |
| Zn–Ga | 3.147 | 1 | 0.0051 | 0.0103 | 0.0190 | 0.0279 | 0.0416 | 0.0553 | 17% |
| Zn–Ga | 3.155 | 1 | 0.0070 | 0.0176 | 0.0336 | 0.0499 | 0.0745 | 0.0991 | −13% |
| Zn–Ga | 3.192 | 1 | 0.0083 | 0.0233 | 0.0450 | 0.0670 | 0.1001 | 0.1333 | −12% |
| Zn–Ga | 3.261 | 1 | 0.0099 | 0.0317 | 0.0617 | 0.0920 | 0.1377 | 0.1835 | −21% |
| Zn–Ga | 3.328 | 1 | 0.0080 | 0.0221 | 0.0425 | 0.0632 | 0.0945 | 0.1258 | −4% |
| Zn–Ga | 3.335 | 1 | 0.0086 | 0.0250 | 0.0482 | 0.0719 | 0.1075 | 0.1431 | 12% |
| Ga–Ga | 2.413 | 1 | 0.0020 | 0.0023 | 0.0032 | 0.0044 | 0.0063 | 0.0082 | 80% |
| Ga–Ga | 2.427 | 1 | 0.0020 | 0.0023 | 0.0032 | 0.0044 | 0.0062 | 0.0082 | 78% |
| Ga–Ga | 2.429 | 1 | 0.0021 | 0.0024 | 0.0034 | 0.0046 | 0.0066 | 0.0086 | 78% |
| Ga–Ga | 2.447 | 1 | 0.0021 | 0.0024 | 0.0034 | 0.0047 | 0.0068 | 0.0089 | 77% |
| Ga–Ga | 2.522 | 1 | 0.0025 | 0.0031 | 0.0047 | 0.0066 | 0.0096 | 0.0126 | 69% |
| Ga–Ga | 2.584 | 1 | 0.0029 | 0.0039 | 0.0064 | 0.0091 | 0.0133 | 0.0176 | 78% |
| Ga–Ga | 2.591 | 1 | 0.0030 | 0.0040 | 0.0065 | 0.0093 | 0.0137 | 0.0181 | 77% |
| Ga–Ga | 2.596 | 1 | 0.0030 | 0.0040 | 0.0065 | 0.0093 | 0.0136 | 0.0180 | 74% |
| Ga–Ga | 2.601 | 1 | 0.0031 | 0.0042 | 0.0070 | 0.0100 | 0.0146 | 0.0194 | 78% |
| Ga–Ga | 2.617 | 1 | 0.0032 | 0.0044 | 0.0073 | 0.0106 | 0.0155 | 0.0205 | 77% |
| Ga–Ga | 2.619 | 1 | 0.0031 | 0.0043 | 0.0070 | 0.0101 | 0.0148 | 0.0195 | 74% |
| Ga–Ga | 2.623 | 1 | 0.0028 | 0.0036 | 0.0058 | 0.0082 | 0.0120 | 0.0159 | 72% |
| Ga–Ga | 2.627 | 1 | 0.0032 | 0.0047 | 0.0078 | 0.0112 | 0.0165 | 0.0219 | 70% |
| Ga–Ga | 2.634 | 1 | 0.0030 | 0.0043 | 0.0070 | 0.0100 | 0.0147 | 0.0195 | 60% |
| Ga–Ga | 2.637 | 1 | 0.0033 | 0.0048 | 0.0080 | 0.0116 | 0.0170 | 0.0225 | 76% |
| Ga–Ga | 2.641 | 1 | 0.0029 | 0.0038 | 0.0061 | 0.0088 | 0.0128 | 0.0169 | 75% |
| Ga–Ga | 2.643 | 1 | 0.0030 | 0.0040 | 0.0064 | 0.0091 | 0.0134 | 0.0177 | 74% |
| Ga–Ga | 2.644 | 1 | 0.0033 | 0.0047 | 0.0078 | 0.0113 | 0.0166 | 0.0220 | 73% |
| Ga–Ga | 2.647 | 1 | 0.0030 | 0.0040 | 0.0064 | 0.0092 | 0.0134 | 0.0177 | 70% |
| Ga–Ga | 2.654 | 1 | 0.0032 | 0.0047 | 0.0080 | 0.0115 | 0.0169 | 0.0224 | 63% |
| Ga–Ga | 2.658 | 1 | 0.0034 | 0.0048 | 0.0081 | 0.0117 | 0.0172 | 0.0227 | 74% |
| Ga–Ga | 2.660 | 1 | 0.0030 | 0.0042 | 0.0069 | 0.0099 | 0.0145 | 0.0192 | 74% |
| Ga–Ga | 2.660 | 1 | 0.0029 | 0.0040 | 0.0066 | 0.0094 | 0.0138 | 0.0183 | 75% |
| Ga–Ga | 2.666 | 1 | 0.0030 | 0.0041 | 0.0066 | 0.0095 | 0.0139 | 0.0184 | 68% |
| Ga–Ga | 2.672 | 1 | 0.0031 | 0.0041 | 0.0068 | 0.0097 | 0.0142 | 0.0188 | 71% |
| Ga–Ga | 2.675 | 1 | 0.0031 | 0.0043 | 0.0071 | 0.0101 | 0.0149 | 0.0197 | 71% |
| Ga–Ga | 2.680 | 1 | 0.0031 | 0.0043 | 0.0071 | 0.0102 | 0.0150 | 0.0199 | 72% |
| Ga–Ga | 2.689 | 1 | 0.0036 | 0.0056 | 0.0096 | 0.0140 | 0.0206 | 0.0274 | 61% |
| Ga–Ga | 2.715 | 1 | 0.0035 | 0.0051 | 0.0086 | 0.0125 | 0.0184 | 0.0244 | 54% |
| Ga–Ga | 2.724 | 1 | 0.0036 | 0.0055 | 0.0095 | 0.0138 | 0.0203 | 0.0270 | 58% |
| Ga–Ga | 2.734 | 1 | 0.0037 | 0.0058 | 0.0100 | 0.0145 | 0.0214 | 0.0283 | 56% |
| Ga–Ga | 2.737 | 1 | 0.0040 | 0.0065 | 0.0115 | 0.0168 | 0.0248 | 0.0330 | 73% |
| Ga–Ga | 2.741 | 1 | 0.0036 | 0.0055 | 0.0094 | 0.0137 | 0.0202 | 0.0268 | 56% |
| Ga–Ga | 2.757 | 1 | 0.0038 | 0.0060 | 0.0104 | 0.0151 | 0.0223 | 0.0297 | 49% |
| Ga–Ga | 2.767 | 1 | 0.0039 | 0.0062 | 0.0109 | 0.0159 | 0.0235 | 0.0312 | 52% |
| Ga–Ga | 2.769 | 1 | 0.0035 | 0.0052 | 0.0089 | 0.0128 | 0.0189 | 0.0251 | 62% |
| Ga–Ga | 2.769 | 1 | 0.0036 | 0.0056 | 0.0097 | 0.0141 | 0.0209 | 0.0277 | 61% |
| Ga–Ga | 2.779 | 1 | 0.0039 | 0.0064 | 0.0111 | 0.0162 | 0.0240 | 0.0319 | 51% |
| Ga–Ga | 2.789 | 1 | 0.0037 | 0.0058 | 0.0101 | 0.0147 | 0.0217 | 0.0288 | 62% |
| Ga–Ga | 2.797 | 1 | 0.0046 | 0.0096 | 0.0176 | 0.0260 | 0.0386 | 0.0513 | 46% |
| Ga–Ga | 2.808 | 1 | 0.0041 | 0.0070 | 0.0124 | 0.0182 | 0.0269 | 0.0357 | 47% |
| Ga–Ga | 2.808 | 1 | 0.0043 | 0.0078 | 0.0141 | 0.0206 | 0.0306 | 0.0407 | 41% |
| Ga–Ga | 2.820 | 1 | 0.0042 | 0.0071 | 0.0126 | 0.0184 | 0.0272 | 0.0362 | 44% |
| Ga–Ga | 2.821 | 1 | 0.0045 | 0.0084 | 0.0151 | 0.0222 | 0.0331 | 0.0439 | 41% |
| Ga–Ga | 2.824 | 1 | 0.0042 | 0.0074 | 0.0132 | 0.0193 | 0.0287 | 0.0381 | 47% |
| Ga–Ga | 2.826 | 1 | 0.0047 | 0.0090 | 0.0164 | 0.0241 | 0.0359 | 0.0477 | 37% |
| Ga–Ga | 2.833 | 1 | 0.0046 | 0.0090 | 0.0163 | 0.0240 | 0.0357 | 0.0474 | 45% |
| Ga–Ga | 2.845 | 1 | 0.0039 | 0.0065 | 0.0114 | 0.0166 | 0.0245 | 0.0326 | 59% |
| Ga–Ga | 2.852 | 1 | 0.0049 | 0.0096 | 0.0176 | 0.0259 | 0.0386 | 0.0513 | 42% |
| Ga–Ga | 2.855 | 1 | 0.0039 | 0.0064 | 0.0111 | 0.0163 | 0.0241 | 0.0319 | 53% |
| Ga–Ga | 2.865 | 1 | 0.0049 | 0.0100 | 0.0183 | 0.0270 | 0.0401 | 0.0534 | 43% |
| Ga–Ga | 2.874 | 1 | 0.0052 | 0.0109 | 0.0201 | 0.0297 | 0.0443 | 0.0589 | 32% |
| Ga–Ga | 2.904 | 1 | 0.0055 | 0.0122 | 0.0228 | 0.0337 | 0.0502 | 0.0668 | 24% |
| Ga–Ga | 2.904 | 1 | 0.0039 | 0.0063 | 0.0109 | 0.0159 | 0.0236 | 0.0313 | 45% |
| Ga–Ga | 2.911 | 1 | 0.0039 | 0.0063 | 0.0109 | 0.0159 | 0.0236 | 0.0313 | 51% |
| Ga–Ga | 2.912 | 1 | 0.0052 | 0.0111 | 0.0206 | 0.0305 | 0.0454 | 0.0604 | 15% |
| Ga–Ga | 2.926 | 1 | 0.0043 | 0.0076 | 0.0137 | 0.0200 | 0.0297 | 0.0395 | 44% |
| Ga–Ga | 2.931 | 1 | 0.0038 | 0.0061 | 0.0106 | 0.0154 | 0.0227 | 0.0301 | 49% |
| Ga–Ga | 2.951 | 1 | 0.0064 | 0.0156 | 0.0296 | 0.0440 | 0.0657 | 0.0874 | 16% |
| Ga–Ga | 2.978 | 1 | 0.0043 | 0.0077 | 0.0137 | 0.0201 | 0.0299 | 0.0397 | 42% |
| Ga–Ga | 3.007 | 1 | 0.0063 | 0.0157 | 0.0298 | 0.0442 | 0.0660 | 0.0878 | 19% |
| Ga–Ga | 3.009 | 1 | 0.0069 | 0.0173 | 0.0329 | 0.0488 | 0.0729 | 0.0971 | 29% |
| Ga–Ga | 3.009 | 1 | 0.0044 | 0.0079 | 0.0142 | 0.0208 | 0.0308 | 0.0409 | 38% |
| Ga–Ga | 3.011 | 1 | 0.0064 | 0.0161 | 0.0306 | 0.0454 | 0.0678 | 0.0902 | −3% |
| Ga–Ga | 3.013 | 1 | 0.0063 | 0.0153 | 0.0289 | 0.0429 | 0.0640 | 0.0852 | 1% |
| Ga–Ga | 3.016 | 1 | 0.0069 | 0.0183 | 0.0349 | 0.0519 | 0.0776 | 0.1033 | −4% |
| Ga–Ga | 3.022 | 1 | 0.0040 | 0.0068 | 0.0120 | 0.0175 | 0.0259 | 0.0344 | 42% |
| Ga–Ga | 3.030 | 1 | 0.0041 | 0.0071 | 0.0126 | 0.0185 | 0.0274 | 0.0364 | 44% |
| Ga–Ga | 3.038 | 1 | 0.0042 | 0.0073 | 0.0129 | 0.0189 | 0.0281 | 0.0373 | 33% |
| Ga–Ga | 3.047 | 1 | 0.0045 | 0.0082 | 0.0148 | 0.0218 | 0.0324 | 0.0430 | 36% |
| Ga–Ga | 3.050 | 1 | 0.0042 | 0.0071 | 0.0126 | 0.0184 | 0.0273 | 0.0363 | 36% |
| Ga–Ga | 3.063 | 1 | 0.0045 | 0.0085 | 0.0154 | 0.0227 | 0.0337 | 0.0448 | 37% |
| Ga–Ga | 3.084 | 1 | 0.0043 | 0.0074 | 0.0132 | 0.0193 | 0.0286 | 0.0379 | 41% |
| Ga–Ga | 3.090 | 1 | 0.0044 | 0.0080 | 0.0145 | 0.0212 | 0.0315 | 0.0419 | 33% |
| Ga–Ga | 3.094 | 1 | 0.0067 | 0.0169 | 0.0322 | 0.0478 | 0.0714 | 0.0951 | −6% |
| Ga–Ga | 3.096 | 1 | 0.0042 | 0.0075 | 0.0134 | 0.0197 | 0.0292 | 0.0388 | 33% |
| Ga–Ga | 3.098 | 1 | 0.0042 | 0.0073 | 0.0130 | 0.0190 | 0.0281 | 0.0374 | 39% |
| Ga–Ga | 3.102 | 1 | 0.0041 | 0.0070 | 0.0124 | 0.0182 | 0.0269 | 0.0358 | 39% |
| Ga–Ga | 3.104 | 1 | 0.0041 | 0.0070 | 0.0125 | 0.0183 | 0.0271 | 0.0360 | 40% |
| Ga–Ga | 3.106 | 1 | 0.0043 | 0.0075 | 0.0134 | 0.0197 | 0.0292 | 0.0387 | 32% |
| Ga–Ga | 3.113 | 1 | 0.0043 | 0.0075 | 0.0133 | 0.0195 | 0.0290 | 0.0385 | 32% |
| Ga–Ga | 3.116 | 1 | 0.0066 | 0.0169 | 0.0321 | 0.0477 | 0.0712 | 0.0947 | −9% |
| Ga–Ga | 3.121 | 1 | 0.0046 | 0.0086 | 0.0157 | 0.0230 | 0.0342 | 0.0455 | 33% |
| Ga–Ga | 3.121 | 1 | 0.0044 | 0.0078 | 0.0140 | 0.0205 | 0.0305 | 0.0405 | 33% |
| Ga–Ga | 3.125 | 1 | 0.0044 | 0.0078 | 0.0141 | 0.0206 | 0.0306 | 0.0407 | 30% |
| Ga–Ga | 3.125 | 1 | 0.0043 | 0.0075 | 0.0134 | 0.0196 | 0.0291 | 0.0387 | 38% |
| Ga–Ga | 3.127 | 1 | 0.0044 | 0.0083 | 0.0151 | 0.0222 | 0.0330 | 0.0438 | 36% |
| Ga–Ga | 3.129 | 1 | 0.0042 | 0.0074 | 0.0132 | 0.0194 | 0.0287 | 0.0381 | 39% |
| Ga–Ga | 3.129 | 1 | 0.0046 | 0.0090 | 0.0165 | 0.0242 | 0.0360 | 0.0478 | 34% |
| Ga–Ga | 3.135 | 1 | 0.0069 | 0.0179 | 0.0341 | 0.0507 | 0.0757 | 0.1008 | −4% |
| Ga–Ga | 3.142 | 1 | 0.0044 | 0.0079 | 0.0141 | 0.0207 | 0.0307 | 0.0408 | 32% |
| Ga–Ga | 3.146 | 1 | 0.0043 | 0.0074 | 0.0132 | 0.0194 | 0.0288 | 0.0382 | 37% |
| Ga–Ga | 3.149 | 1 | 0.0042 | 0.0073 | 0.0130 | 0.0190 | 0.0282 | 0.0374 | 37% |
| Ga–Ga | 3.153 | 1 | 0.0044 | 0.0083 | 0.0151 | 0.0221 | 0.0329 | 0.0437 | 32% |
| Ga–Ga | 3.172 | 1 | 0.0044 | 0.0080 | 0.0144 | 0.0212 | 0.0315 | 0.0418 | 27% |
| Ga–Ga | 3.248 | 1 | 0.0045 | 0.0084 | 0.0151 | 0.0222 | 0.0330 | 0.0439 | 27% |

Where a shell is narrow, a measurement sees its thermal σ² and the static variance of its lengths added together. By kind, and split at any gap of over 0.2 Å, these are:

| Pair | Contacts in the primitive cell | Mean length (Å) | Static variance (Å²) | Thermal σ² at 20 K (Å²) | At 300 K | Range of lengths (Å) | Range of σ² at 300 K |
| --- | --- | --- | --- | --- | --- | --- | --- |
| Zn–Co | 8 | 2.539 | 0.0014 | 0.0028 | 0.0078 | 2.488 to 2.604 | 0.0063 to 0.0101 |
| Ga–Co | 28 | 2.449 | 0.0037 | 0.0025 | 0.0064 | 2.335 to 2.546 | 0.0039 to 0.0092 |
| Zn–Zn | 10 | 2.747 | 0.0105 | 0.0046 | 0.0223 | 2.588 to 2.924 | 0.0118 to 0.0436 |
| Zn–Ga | 83 | 2.756 | 0.0369 | 0.0043 | 0.0213 | 2.483 to 3.335 | 0.0065 to 0.0920 |
| Ga–Ga | 96 | 2.863 | 0.0442 | 0.0041 | 0.0193 | 2.413 to 3.248 | 0.0044 to 0.0519 |

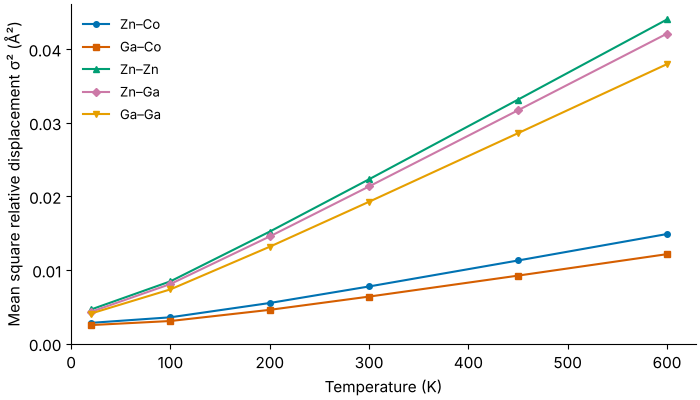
The mean σ² of each kind of near contact in ordering F2-183. A stiff bond has a small value that rises slowly.

### Pair distribution

Every pair within 13.5 Å adds a Gaussian of variance σ² at its distance. With ρᵢⱼ(r) the pairs of two elements per Å and per atom, each counted from both of its atoms, ρ the atoms per Å³ and w an element's weight, G(r) = Σ wᵢ·wⱼ·ρᵢⱼ(r)/(⟨w⟩²·r) − 4πr·ρ. Here ρ = 1/16.776. For X-rays w is taken as the atomic number, and for neutrons it is the natural element's scattering length in pymatgen's table. At 300 K, in 1/Å²:

| r (Å) | X-rays | neutrons |
| --- | --- | --- |
| 1.20 | −0.90 | −0.90 |
| 1.30 | −0.97 | −0.97 |
| 1.40 | −1.05 | −1.05 |
| 1.50 | −1.12 | −1.12 |
| 1.60 | −1.20 | −1.20 |
| 1.70 | −1.27 | −1.27 |
| 1.80 | −1.35 | −1.35 |
| 1.90 | −1.42 | −1.42 |
| 2.00 | −1.50 | −1.50 |
| 2.10 | −1.57 | −1.57 |
| 2.20 | −1.59 | −1.62 |
| 2.30 | −0.87 | −1.22 |
| 2.40 | 1.11 | 0.28 |
| 2.50 | 3.07 | 2.21 |
| 2.60 | 3.95 | 3.74 |
| 2.70 | 3.35 | 3.61 |
| 2.80 | 2.02 | 2.33 |
| 2.90 | 0.97 | 1.27 |
| 3.00 | 0.34 | 0.66 |
| 3.10 | −0.14 | 0.16 |
| 3.20 | −0.72 | −0.48 |
| 3.30 | −1.24 | −1.09 |
| 3.40 | −1.47 | −1.36 |
| 3.50 | −1.37 | −1.25 |
| 3.60 | −1.06 | −0.89 |
| 3.70 | −0.71 | −0.49 |
| 3.80 | −0.48 | −0.23 |
| 3.90 | −0.38 | −0.11 |
| 4.00 | −0.31 | −0.02 |
| 4.10 | −0.21 | 0.07 |
| 4.20 | −0.07 | 0.09 |
| 4.30 | 0.25 | 0.14 |
| 4.40 | 0.74 | 0.36 |
| 4.50 | 1.21 | 0.72 |
| 4.60 | 1.37 | 0.82 |
| 4.70 | 1.12 | 0.51 |
| 4.80 | 0.69 | 0.14 |
| 4.90 | 0.30 | −0.12 |
| 5.00 | −0.05 | −0.33 |
| 5.10 | −0.41 | −0.51 |
| 5.20 | −0.73 | −0.66 |
| 5.30 | −0.95 | −0.78 |
| 5.40 | −1.07 | −0.84 |
| 5.50 | −1.09 | −0.85 |
| 5.60 | −1.04 | −0.78 |
| 5.70 | −0.93 | −0.65 |
| 5.80 | −0.77 | −0.47 |
| 5.90 | −0.47 | −0.18 |
| 6.00 | 0.03 | 0.30 |
| 6.10 | 0.71 | 0.94 |
| 6.20 | 1.41 | 1.64 |
| 6.30 | 1.93 | 2.14 |
| 6.40 | 2.06 | 2.15 |
| 6.50 | 1.67 | 1.60 |
| 6.60 | 1.02 | 0.82 |
| 6.70 | 0.54 | 0.22 |
| 6.80 | 0.20 | −0.16 |
| 6.90 | −0.23 | −0.54 |
| 7.00 | −0.71 | −0.92 |
| 7.10 | −1.04 | −1.17 |
| 7.20 | −1.19 | −1.28 |
| 7.30 | −1.25 | −1.32 |
| 7.40 | −1.18 | −1.28 |
| 7.50 | −0.98 | −1.09 |
| 7.60 | −0.73 | −0.79 |
| 7.70 | −0.54 | −0.46 |
| 7.80 | −0.44 | −0.23 |
| 7.90 | −0.39 | −0.13 |
| 8.00 | −0.34 | −0.09 |

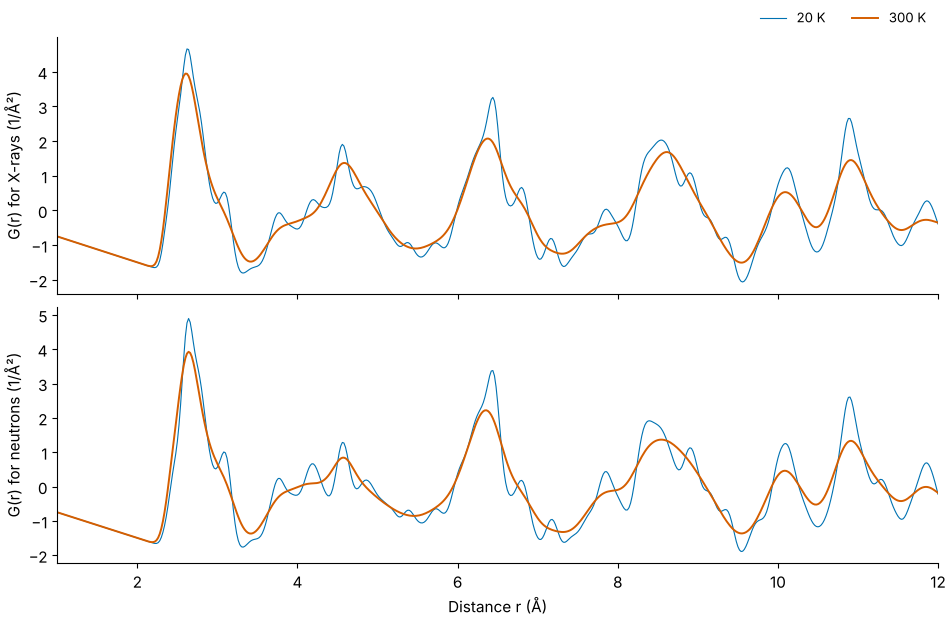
The reduced pair distribution function of ordering F2-183 at 20 and 300 K, weighted for X-rays and for neutrons. The peaks' widths come from harmonic vibration alone, with no instrument's blur.

### Kinetic energies and isotopes

An atom's kinetic energy K is half of its share of every mode's energy, and its mean force constant is its mass times its mean square angular frequency. K exceeds the classical 3kT/2 by an amount that, when hot, goes as the force constant over the mass, so among one element's sites the stiffest draws the heavy isotopes most. Modes too soft to count elsewhere are given their classical energy here. For a nominal isotope one unit heavier than the element's mean mass m, whether or not it has one, ln β = (K/kT − 3/2)/(m + 1), to first order in the mass. For the first site below at 300 K that is (42.403/25.852 − 1.5)/(58.93 + 1) = 2.34×10⁻³. Between two phases at equilibrium the difference of their 1000 ln β is the vibrational part of the fractionation, per thousand. In the heaviest elements the nucleus's size matters more.

| Element | Atoms | Nearest neighbour (Å) | K at 20 K (meV) | K at 300 K | K at 600 K | Force constant (N/m) | 1000 ln β at 300 K | At 600 K |
| --- | --- | --- | --- | --- | --- | --- | --- | --- |
| Co | 1 | 2.368 | 20.072 | 42.403 | 79.399 | 173 | 2.34 | 0.59 |
| Co | 1 | 2.359 | 20.187 | 42.442 | 79.419 | 175 | 2.36 | 0.60 |
| Co | 1 | 2.344 | 20.717 | 42.642 | 79.522 | 185 | 2.49 | 0.63 |
| Co | 1 | 2.335 | 21.128 | 42.805 | 79.607 | 193 | 2.60 | 0.66 |
| Zn | 1 | 2.604 | 10.137 | 39.815 | 78.078 | 54 | 0.60 | 0.15 |
| Zn | 1 | 2.556 | 11.308 | 40.118 | 78.232 | 70 | 0.78 | 0.20 |
| Zn | 1 | 2.570 | 11.590 | 40.127 | 78.236 | 71 | 0.79 | 0.20 |
| Zn | 1 | 2.546 | 11.635 | 40.125 | 78.235 | 71 | 0.78 | 0.20 |
| Zn | 1 | 2.486 | 11.931 | 40.264 | 78.307 | 78 | 0.87 | 0.22 |
| Zn | 1 | 2.543 | 9.524 | 39.723 | 78.032 | 49 | 0.55 | 0.14 |
| Zn | 1 | 2.543 | 10.724 | 40.039 | 78.192 | 66 | 0.73 | 0.19 |
| Zn | 1 | 2.534 | 10.904 | 40.057 | 78.201 | 67 | 0.75 | 0.19 |
| Zn | 1 | 2.535 | 12.175 | 40.260 | 78.304 | 78 | 0.86 | 0.22 |
| Zn | 1 | 2.588 | 11.454 | 40.095 | 78.220 | 69 | 0.77 | 0.19 |
| Zn | 1 | 2.483 | 12.685 | 40.410 | 78.380 | 86 | 0.95 | 0.24 |
| Zn | 1 | 2.488 | 12.681 | 40.414 | 78.383 | 86 | 0.95 | 0.24 |
| Ga | 1 | 2.484 | 11.791 | 40.190 | 78.268 | 79 | 0.77 | 0.19 |
| Ga | 1 | 2.527 | 10.300 | 39.880 | 78.111 | 62 | 0.60 | 0.15 |
| Ga | 1 | 2.596 | 11.537 | 40.158 | 78.252 | 77 | 0.75 | 0.19 |
| Ga | 1 | 2.619 | 10.499 | 39.930 | 78.136 | 64 | 0.63 | 0.16 |
| Ga | 1 | 2.596 | 11.175 | 40.089 | 78.217 | 73 | 0.72 | 0.18 |
| Ga | 1 | 2.458 | 12.371 | 40.350 | 78.350 | 88 | 0.86 | 0.22 |
| Ga | 1 | 2.484 | 12.370 | 40.317 | 78.333 | 86 | 0.84 | 0.21 |
| Ga | 1 | 2.556 | 11.359 | 40.109 | 78.227 | 74 | 0.73 | 0.18 |
| Ga | 1 | 2.483 | 12.443 | 40.358 | 78.354 | 89 | 0.86 | 0.22 |
| Ga | 1 | 2.571 | 11.506 | 40.126 | 78.235 | 75 | 0.74 | 0.19 |
| Ga | 1 | 2.427 | 12.942 | 40.512 | 78.433 | 97 | 0.95 | 0.24 |
| Ga | 1 | 2.429 | 12.650 | 40.472 | 78.414 | 95 | 0.93 | 0.23 |
| Ga | 1 | 2.427 | 12.960 | 40.512 | 78.433 | 97 | 0.95 | 0.24 |
| Ga | 1 | 2.335 | 12.051 | 40.436 | 78.398 | 94 | 0.91 | 0.23 |
| Ga | 1 | 2.413 | 12.910 | 40.547 | 78.452 | 99 | 0.97 | 0.25 |
| Ga | 1 | 2.345 | 11.981 | 40.395 | 78.377 | 91 | 0.88 | 0.22 |
| Ga | 1 | 2.474 | 12.742 | 40.420 | 78.385 | 92 | 0.90 | 0.23 |
| Ga | 1 | 2.478 | 12.400 | 40.319 | 78.334 | 86 | 0.84 | 0.21 |
| Ga | 1 | 2.480 | 10.585 | 39.951 | 78.147 | 66 | 0.64 | 0.16 |
| Ga | 1 | 2.465 | 12.389 | 40.299 | 78.324 | 85 | 0.83 | 0.21 |
| Ga | 1 | 2.534 | 11.161 | 40.075 | 78.210 | 73 | 0.71 | 0.18 |
| Ga | 1 | 2.483 | 12.728 | 40.430 | 78.390 | 93 | 0.90 | 0.23 |
| Ga | 1 | 2.465 | 12.383 | 40.309 | 78.329 | 86 | 0.84 | 0.21 |
| Ga | 1 | 2.543 | 11.032 | 40.044 | 78.195 | 71 | 0.69 | 0.17 |
| Ga | 1 | 2.578 | 11.680 | 40.179 | 78.262 | 78 | 0.77 | 0.19 |
| Ga | 1 | 2.447 | 12.815 | 40.456 | 78.404 | 94 | 0.92 | 0.23 |
| Ga | 1 | 2.413 | 12.705 | 40.511 | 78.434 | 98 | 0.95 | 0.24 |
| Ga | 1 | 2.447 | 12.738 | 40.434 | 78.393 | 93 | 0.91 | 0.23 |
| Ga | 1 | 2.386 | 11.141 | 40.154 | 78.253 | 77 | 0.75 | 0.19 |
| Ga | 1 | 2.429 | 12.908 | 40.520 | 78.438 | 98 | 0.95 | 0.24 |
| Ga | 1 | 2.359 | 11.895 | 40.344 | 78.350 | 88 | 0.86 | 0.22 |
| Ga | 1 | 2.500 | 12.405 | 40.346 | 78.348 | 88 | 0.86 | 0.22 |
